# The statistical mechanics of Sc2SnI8

The nominal charges in Sc2SnI8 are Sc +3, Sn +2 and I -1. This works out the orderings within each of its polymorphs, which polymorph is lowest at each temperature, and whether it would split into other compounds. These energies come from a learned interatomic potential, not from DFT, and are for static structures at zero pressure. Heights are in meV per atom above the lowest state that the search found. A structure is given by its space group, its conventional cell in Å and degrees, and one atom of each site, with its Wyckoff position and fractional coordinates. Wave vectors and meshes refer to the primitive cell that was calculated, which isn't always the one printed. An atom's neighbours are those within 1.2 times the distance of its nearest, with each distance scaled by the two atoms' covalent radii, and any within the sum of those radii.

## Exchanges

The energy in eV to exchange two atoms and relax, from the cheapest to the dearest exchange tried:
In S1, in a cell of 44 atoms: Sc with Sn, 0.27 to 0.62.
In S2, in a cell of 44 atoms: Sc with Sn, 0.22 to 0.99.
In S5, in a cell of 44 atoms: Sc with Sn, 0.24 to 0.62.

## Framework F1

Framework F1 was taken from state S1. In its cell of 44 atoms, Sc and Sn share sites, which gives 495 arrangements. With the shared sites taken as alike it has space group P-1, and 4 symmetry operations map the cell on itself. Symmetry leaves 135 distinct ones, and all were relaxed.

At 300 K, kT = 0.02585 eV. For F1, the 10 largest terms g exp(−ΔE/kT), with ΔE in eV for the cell of 44 atoms above its lowest ordering, and g the number of arrangements that an ordering stands for:
1 × exp(−0.0000/0.02585) = 1
4 × exp(−0.2716/0.02585) = 0.0001094
4 × exp(−0.3861/0.02585) = 1.308e-06
4 × exp(−0.4371/0.02585) = 1.819e-07
4 × exp(−0.4395/0.02585) = 1.654e-07
2 × exp(−0.4378/0.02585) = 8.852e-08
2 × exp(−0.5032/0.02585) = 7.033e-09
1 × exp(−0.5017/0.02585) = 3.726e-09
4 × exp(−0.5425/0.02585) = 3.077e-09
4 × exp(−0.5524/0.02585) = 2.102e-09
The other 125 orderings add 7.394e-09.
Z = 1, so F = −kT ln Z = 0.0000 eV for the cell, or 0.00 meV/atom. The mean ΔE is 0.0000 eV, so S = ln Z + ⟨ΔE⟩/kT = 0.000 + 0.001 = 0.001 k for the cell, against ln 495 = 6.204 k for a random arrangement.

The lowest ordering of F1:
P-1; a 7.331, b 7.944, c 16.748, α 78.2, β 77.4, γ 62.7
Sc 2i 0.250 0.560 0.441
Sc 2i 0.244 0.800 0.198
Sn 2i 0.743 0.929 0.076
I 2i 0.259 0.148 0.115
I 2i 0.805 0.770 0.475
I 2i 0.220 0.687 0.050
I 2i 0.278 0.896 0.349
I 2i 0.687 0.588 0.163
I 2i 0.801 0.013 0.231
I 2i 0.694 0.342 0.414
I 2i 0.779 0.539 0.710
Sc has 6 I at 2.87–2.89 Å; Sn has 6 I at 2.97–3.42 Å.
Volume 38.19 Å³/atom. Energy 0.0 meV/atom.

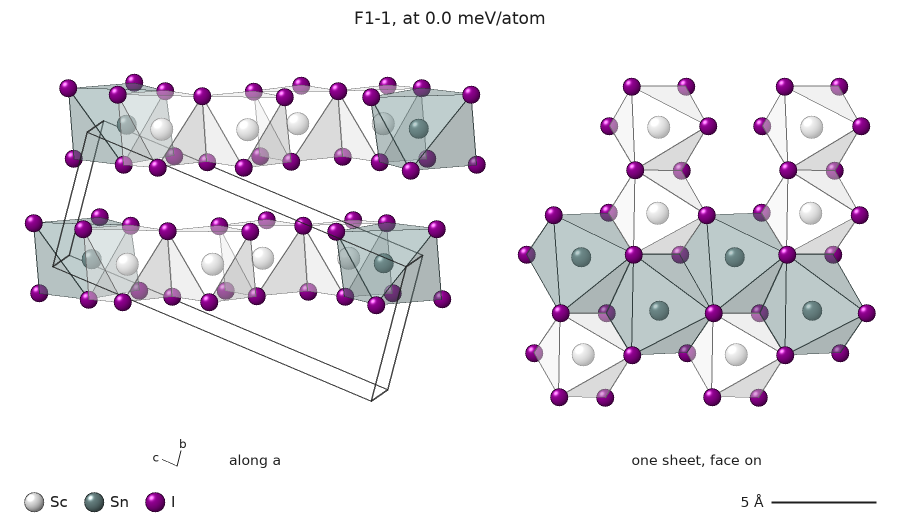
F1-1, at 0.0 meV/atom, seen along a (left) and as one sheet, face on (right), with its conventional cell outlined. Polyhedra are drawn round Sc and Sn.

The special quasirandom structure of F1, relaxed:
P1; a 8.001, b 12.981, c 16.955, α 76.8, β 88.9, γ 84.2
Sc 0.914 0.159 0.938
Sc 0.851 0.600 0.552
Sc 0.148 0.407 0.435
Sc 0.092 0.837 0.071
Sc 0.278 0.529 0.197
Sc 0.220 0.975 0.808
Sc 0.593 0.341 0.071
Sc 0.775 0.026 0.200
Sn 0.720 0.471 0.786
Sn 0.406 0.653 0.918
Sn 0.334 0.100 0.555
Sn 0.663 0.908 0.447
I 0.052 0.789 0.913
I 0.982 0.233 0.506
I 0.747 0.519 0.980
I 0.701 0.405 0.635
I 0.074 0.330 0.865
I 0.368 0.586 0.767
I 0.259 0.445 0.046
I 0.177 0.476 0.581
I 0.830 0.535 0.401
I 0.953 0.651 0.150
I 0.016 0.776 0.480
I 0.612 0.419 0.214
I 0.308 0.597 0.338
I 0.120 0.352 0.275
I 0.877 0.659 0.707
I 0.928 0.219 0.097
I 0.575 0.258 0.925
I 0.523 0.702 0.529
I 0.238 0.028 0.976
I 0.170 0.899 0.675
I 0.545 0.856 0.847
I 0.878 0.084 0.798
I 0.765 0.964 0.037
I 0.686 0.984 0.598
I 0.307 0.022 0.406
I 0.456 0.152 0.156
I 0.474 0.301 0.457
I 0.116 0.919 0.210
I 0.823 0.109 0.329
I 0.630 0.847 0.267
I 0.366 0.155 0.740
I 0.417 0.723 0.100
Sc has 6 I at 2.70–3.10 Å; Sn has 4 or 6 I at 2.89–3.42 Å (uncounted ones from 3.48).
Volume 38.77 Å³/atom. Energy +35.8 meV/atom.

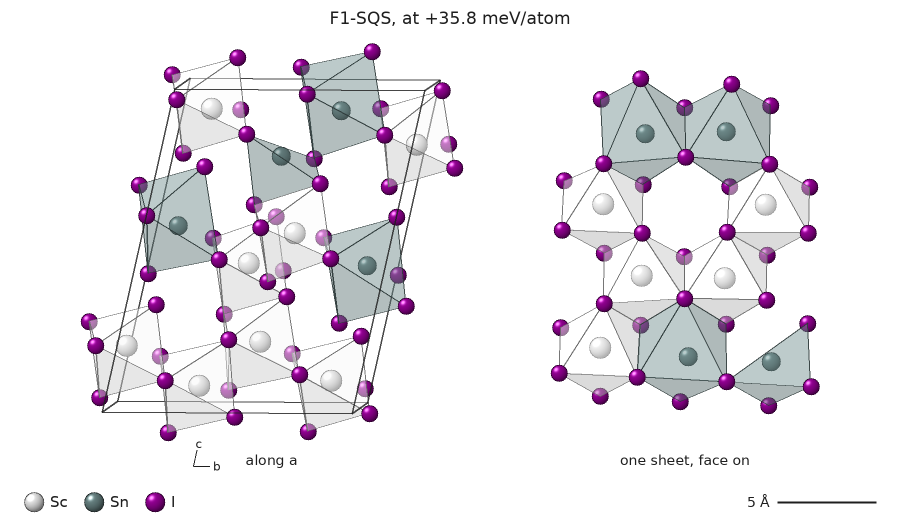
F1-SQS, at +35.8 meV/atom, seen along a (left) and as one sheet, face on (right), with its conventional cell outlined. Polyhedra are drawn round Sc and Sn.

## Framework F2

Framework F2 was taken from state S2. In its cell of 44 atoms, Sc and Sn share sites, which gives 495 arrangements. With the shared sites taken as alike it has space group P-1, and 2 symmetry operations map the cell on itself. Symmetry leaves 255 distinct ones, and all were relaxed.

At 300 K, kT = 0.02585 eV. For F2, the 10 largest terms g exp(−ΔE/kT), with ΔE in eV for the cell of 44 atoms above its lowest ordering, and g the number of arrangements that an ordering stands for:
1 × exp(−0.0000/0.02585) = 1
2 × exp(−0.2175/0.02585) = 0.0004432
2 × exp(−0.2331/0.02585) = 0.000243
2 × exp(−0.2708/0.02585) = 5.652e-05
1 × exp(−0.2582/0.02585) = 4.598e-05
1 × exp(−0.2629/0.02585) = 3.826e-05
2 × exp(−0.2865/0.02585) = 3.073e-05
2 × exp(−0.3754/0.02585) = 9.89e-07
2 × exp(−0.4314/0.02585) = 1.131e-07
2 × exp(−0.4369/0.02585) = 9.159e-08
The other 245 orderings add 1.785e-07.
Z = 1.001, so F = −kT ln Z = 0.0000 eV for the cell, or 0.00 meV/atom. The mean ΔE is 0.0002 eV, so S = ln Z + ⟨ΔE⟩/kT = 0.001 + 0.008 = 0.009 k for the cell, against ln 495 = 6.204 k for a random arrangement.

At 900 K, kT = 0.07756 eV. For F2, the 10 largest terms g exp(−ΔE/kT), with ΔE in eV for the cell of 44 atoms above its lowest ordering, and g the number of arrangements that an ordering stands for:
1 × exp(−0.0000/0.07756) = 1
2 × exp(−0.2175/0.07756) = 0.121
2 × exp(−0.2331/0.07756) = 0.09906
2 × exp(−0.2708/0.07756) = 0.06092
2 × exp(−0.2865/0.07756) = 0.04972
1 × exp(−0.2582/0.07756) = 0.03583
1 × exp(−0.2629/0.07756) = 0.0337
2 × exp(−0.3754/0.07756) = 0.01582
2 × exp(−0.4314/0.07756) = 0.007677
2 × exp(−0.4369/0.07756) = 0.007155
The other 245 orderings add 0.03866.
Z = 1.47, so F = −kT ln Z = -0.0299 eV for the cell, or -0.68 meV/atom. The mean ΔE is 0.0887 eV, so S = ln Z + ⟨ΔE⟩/kT = 0.385 + 1.143 = 1.528 k for the cell, against ln 495 = 6.204 k for a random arrangement.

For F2 against temperature: the mean energy and the free energy of the arrangements (meV/atom above the lowest state, without vibrations), their entropy and heat capacity (k per atom), the lowest ordering's share, and the Warren–Cowley parameters of nearest shared sites (Sc-Sn), which are negative where unlike neighbours are commoner than by chance. Where the atoms' sizes differ much, that shell can miss the longer bonds, and since the parameters are normalised by the overall composition they can then pass their usual bounds. An ordering's symmetry copies count as arrangements here. A random arrangement's entropy is 0.141 k per atom.
100 K: E +1.4, F +1.4, S 0.000, C 0.000, lowest 100%, α -0.12
200 K: E +1.4, F +1.4, S 0.000, C 0.000, lowest 100%, α -0.12
300 K: E +1.4, F +1.4, S 0.000, C 0.002, lowest 100%, α -0.12
450 K: E +1.5, F +1.3, S 0.003, C 0.015, lowest 98%, α -0.12
600 K: E +1.8, F +1.3, S 0.011, C 0.041, lowest 92%, α -0.12
750 K: E +2.5, F +1.1, S 0.022, C 0.062, lowest 81%, α -0.12
900 K: E +3.4, F +0.7, S 0.035, C 0.072, lowest 68%, α -0.13
1050 K: E +4.3, F +0.2, S 0.046, C 0.073, lowest 56%, α -0.13
1200 K: E +5.3, F -0.5, S 0.056, C 0.070, lowest 45%, α -0.14
1500 K: E +7.0, F -2.1, S 0.071, C 0.063, lowest 30%, α -0.15
1800 K: E +8.5, F -4.1, S 0.082, C 0.058, lowest 21%, α -0.16

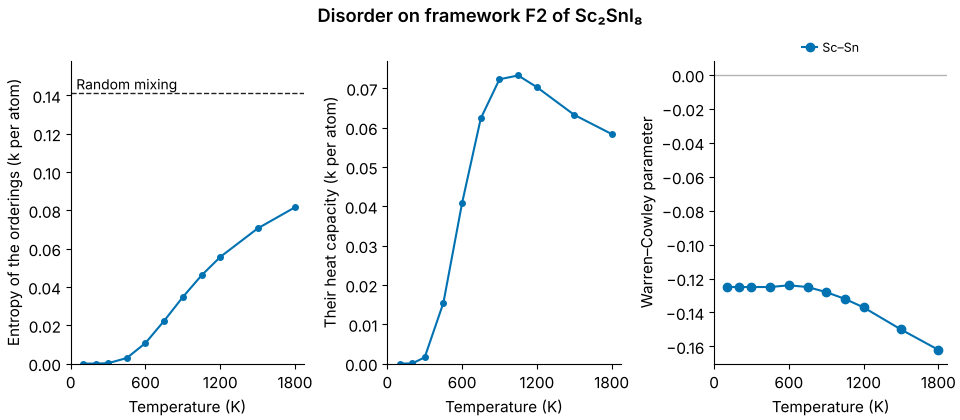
The orderings of framework F2 in equilibrium, without vibrations. Their entropy is 0.000 k per atom at 300 K and 0.035 at 900 K, against 0.141 for random mixing. A negative Warren–Cowley parameter means that unlike neighbours are commoner than by chance.

The lowest ordering of F2:
P-1; a 7.317, b 14.406, c 17.013, α 72.9, β 89.9, γ 80.4
Sc 2i 0.250 0.997 0.802
Sc 2i 0.246 0.497 0.802
Sc 2i 0.750 0.500 0.441
Sc 2i 0.750 0.000 0.441
Sn 2i 0.253 0.503 0.074
Sn 2i 0.250 0.001 0.075
I 2i 0.357 0.128 0.885
I 2i 0.048 0.629 0.884
I 2i 0.858 0.133 0.048
I 2i 0.564 0.634 0.049
I 2i 0.469 0.378 0.475
I 2i 0.113 0.879 0.473
I 2i 0.967 0.377 0.585
I 2i 0.613 0.876 0.585
I 2i 0.137 0.876 0.710
I 2i 0.441 0.377 0.711
I 2i 0.527 0.620 0.774
I 2i 0.889 0.121 0.771
I 2i 0.036 0.625 0.167
I 2i 0.388 0.126 0.165
I 2i 0.635 0.881 0.349
I 2i 0.945 0.379 0.349
Sc has 6 I at 2.86–2.89 Å; Sn has 6 I at 2.96–3.42 Å.
Volume 38.35 Å³/atom. Energy +1.4 meV/atom.

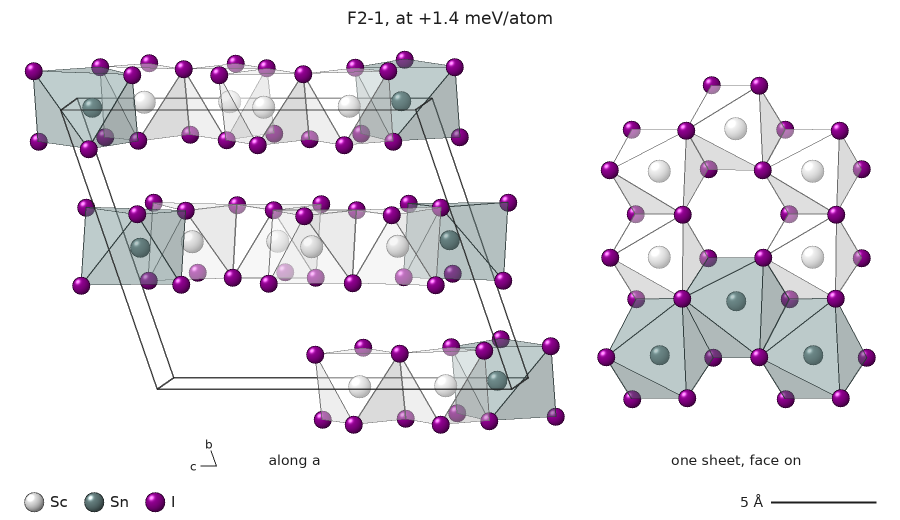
F2-1, at +1.4 meV/atom, seen along a (left) and as one sheet, face on (right), with its conventional cell outlined. Polyhedra are drawn round Sc and Sn.

The special quasirandom structure of F2, relaxed:
P1; a 7.238, b 14.435, c 17.232, α 72.5, β 89.8, γ 80.6
Sc 0.245 0.004 0.798
Sc 0.254 0.501 0.803
Sc 0.749 0.499 0.197
Sc 0.753 0.998 0.449
Sc 0.247 0.001 0.063
Sc 0.746 0.001 0.927
Sc 0.752 0.499 0.932
Sc 0.247 0.002 0.563
Sn 0.750 0.995 0.211
Sn 0.752 0.503 0.446
Sn 0.252 0.492 0.078
Sn 0.249 0.505 0.551
I 0.374 0.122 0.900
I 0.035 0.622 0.901
I 0.879 0.120 0.018
I 0.567 0.620 0.029
I 0.450 0.367 0.469
I 0.115 0.874 0.487
I 0.942 0.367 0.599
I 0.611 0.881 0.596
I 0.134 0.878 0.721
I 0.453 0.373 0.732
I 0.540 0.624 0.791
I 0.879 0.124 0.784
I 0.026 0.628 0.153
I 0.350 0.131 0.136
I 0.633 0.873 0.364
I 0.964 0.373 0.327
I 0.613 0.883 0.842
I 0.970 0.377 0.853
I 0.146 0.872 0.203
I 0.473 0.369 0.226
I 0.542 0.632 0.260
I 0.875 0.119 0.298
I 0.048 0.630 0.672
I 0.355 0.127 0.657
I 0.473 0.374 0.959
I 0.119 0.880 0.960
I 0.887 0.123 0.530
I 0.562 0.635 0.536
I 0.389 0.121 0.421
I 0.061 0.641 0.396
I 0.922 0.373 0.091
I 0.613 0.879 0.076
Sc has 6 I at 2.71–3.08 Å; Sn has 6 I at 2.90–3.48 Å.
Volume 38.45 Å³/atom. Energy +46.0 meV/atom.

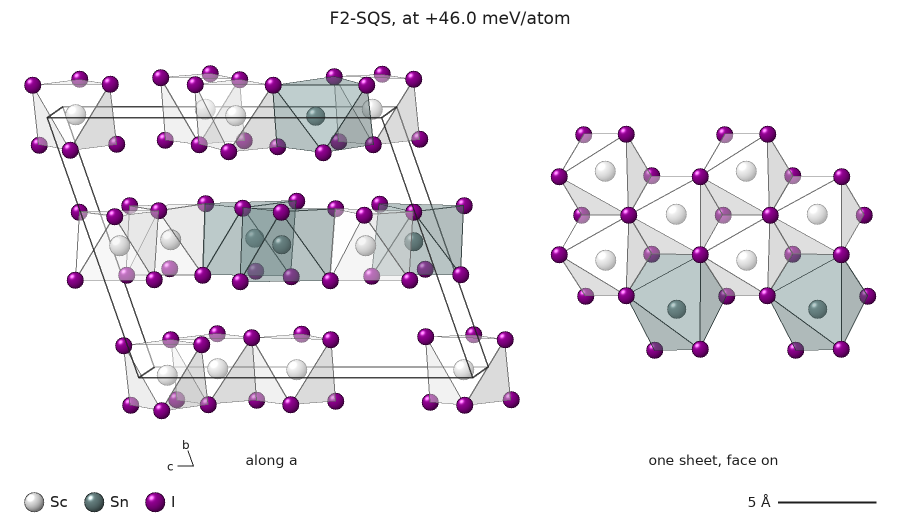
F2-SQS, at +46.0 meV/atom, seen along a (left) and as one sheet, face on (right), with its conventional cell outlined. Polyhedra are drawn round Sc and Sn.

## Framework F3

Framework F3 was taken from state S5. In its cell of 44 atoms, Sc and Sn share sites, which gives 495 arrangements. With the shared sites taken as alike it has space group P-1, and 4 symmetry operations map the cell on itself. Symmetry leaves 135 distinct ones, and all were relaxed.

At 300 K, kT = 0.02585 eV. For F3, the 10 largest terms g exp(−ΔE/kT), with ΔE in eV for the cell of 44 atoms above its lowest ordering, and g the number of arrangements that an ordering stands for:
1 × exp(−0.0000/0.02585) = 1
4 × exp(−0.2411/0.02585) = 0.000356
2 × exp(−0.3574/0.02585) = 1.984e-06
4 × exp(−0.3849/0.02585) = 1.369e-06
4 × exp(−0.4132/0.02585) = 4.577e-07
4 × exp(−0.4492/0.02585) = 1.135e-07
1 × exp(−0.4378/0.02585) = 4.411e-08
2 × exp(−0.4720/0.02585) = 2.351e-08
2 × exp(−0.5025/0.02585) = 7.24e-09
4 × exp(−0.5233/0.02585) = 6.463e-09
The other 125 orderings add 2.517e-08.
Z = 1, so F = −kT ln Z = 0.0000 eV for the cell, or 0.00 meV/atom. The mean ΔE is 0.0001 eV, so S = ln Z + ⟨ΔE⟩/kT = 0.000 + 0.003 = 0.004 k for the cell, against ln 495 = 6.204 k for a random arrangement.

At 900 K, kT = 0.07756 eV. For F3, the 10 largest terms g exp(−ΔE/kT), with ΔE in eV for the cell of 44 atoms above its lowest ordering, and g the number of arrangements that an ordering stands for:
1 × exp(−0.0000/0.07756) = 1
4 × exp(−0.2411/0.07756) = 0.1786
4 × exp(−0.3849/0.07756) = 0.02798
2 × exp(−0.3574/0.07756) = 0.01995
4 × exp(−0.4132/0.07756) = 0.01942
4 × exp(−0.4492/0.07756) = 0.0122
4 × exp(−0.5233/0.07756) = 0.004694
2 × exp(−0.4720/0.07756) = 0.004547
4 × exp(−0.5279/0.07756) = 0.004425
4 × exp(−0.5319/0.07756) = 0.004202
The other 125 orderings add 0.03722.
Z = 1.313, so F = −kT ln Z = -0.0211 eV for the cell, or -0.48 meV/atom. The mean ΔE is 0.0799 eV, so S = ln Z + ⟨ΔE⟩/kT = 0.272 + 1.031 = 1.303 k for the cell, against ln 495 = 6.204 k for a random arrangement.

For F3 against temperature: the mean energy and the free energy of the arrangements (meV/atom above the lowest state, without vibrations), their entropy and heat capacity (k per atom), the lowest ordering's share, and the Warren–Cowley parameters of nearest shared sites (Sc-Sn), which are negative where unlike neighbours are commoner than by chance. Where the atoms' sizes differ much, that shell can miss the longer bonds, and since the parameters are normalised by the overall composition they can then pass their usual bounds. An ordering's symmetry copies count as arrangements here. A random arrangement's entropy is 0.141 k per atom.
100 K: E +1.5, F +1.5, S 0.000, C 0.000, lowest 100%, α -0.12
200 K: E +1.5, F +1.5, S 0.000, C 0.000, lowest 100%, α -0.12
300 K: E +1.5, F +1.5, S 0.000, C 0.001, lowest 100%, α -0.12
450 K: E +1.6, F +1.5, S 0.001, C 0.008, lowest 99%, α -0.12
600 K: E +1.8, F +1.5, S 0.006, C 0.028, lowest 96%, α -0.12
750 K: E +2.4, F +1.3, S 0.016, C 0.060, lowest 88%, α -0.12
900 K: E +3.3, F +1.1, S 0.030, C 0.091, lowest 76%, α -0.11
1050 K: E +4.7, F +0.6, S 0.045, C 0.110, lowest 63%, α -0.10
1200 K: E +6.1, F -0.1, S 0.060, C 0.111, lowest 50%, α -0.10
1500 K: E +8.7, F -2.0, S 0.083, C 0.090, lowest 30%, α -0.10
1800 K: E +10.8, F -4.3, S 0.097, C 0.067, lowest 19%, α -0.11

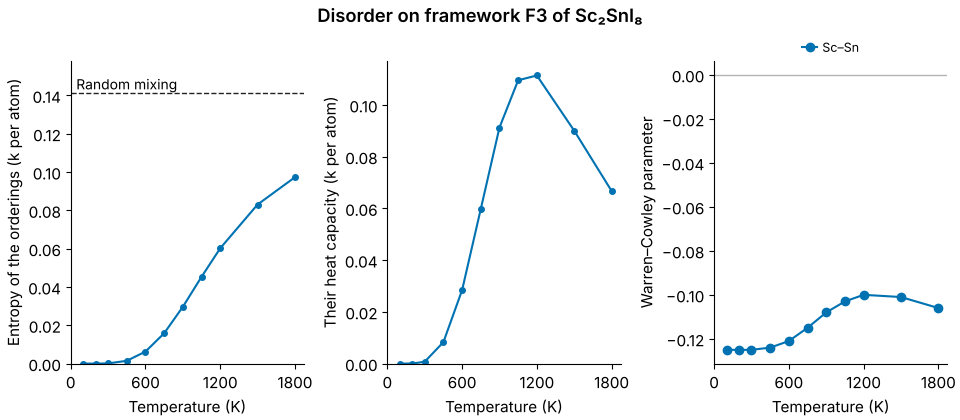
The orderings of framework F3 in equilibrium, without vibrations. Their entropy is 0.000 k per atom at 300 K and 0.030 at 900 K, against 0.141 for random mixing. A negative Warren–Cowley parameter means that unlike neighbours are commoner than by chance.

The lowest ordering of F3:
P1; a 7.215, b 7.325, c 16.370, α 85.6, β 82.5, γ 80.9
Sc 0.250 0.549 0.228
Sc 0.016 0.541 0.472
Sc 0.367 0.052 0.110
Sc 0.602 0.060 0.866
Sn 0.894 0.040 0.595
Sn 0.726 0.560 0.743
I 0.674 0.425 0.554
I 0.041 0.911 0.195
I 0.129 0.644 0.621
I 0.919 0.432 0.320
I 0.229 0.180 0.501
I 0.794 0.900 0.444
I 0.491 0.956 0.716
I 0.471 0.190 0.254
I 0.145 0.412 0.084
I 0.390 0.421 0.836
I 0.576 0.691 0.143
I 0.823 0.701 0.894
I 0.698 0.169 0.018
I 0.272 0.940 0.958
I 0.345 0.661 0.380
I 0.945 0.175 0.784
Sc has 6 I at 2.86–2.89 Å; Sn has 6 I at 2.97–3.41 Å.
Volume 38.42 Å³/atom. Energy +1.5 meV/atom.

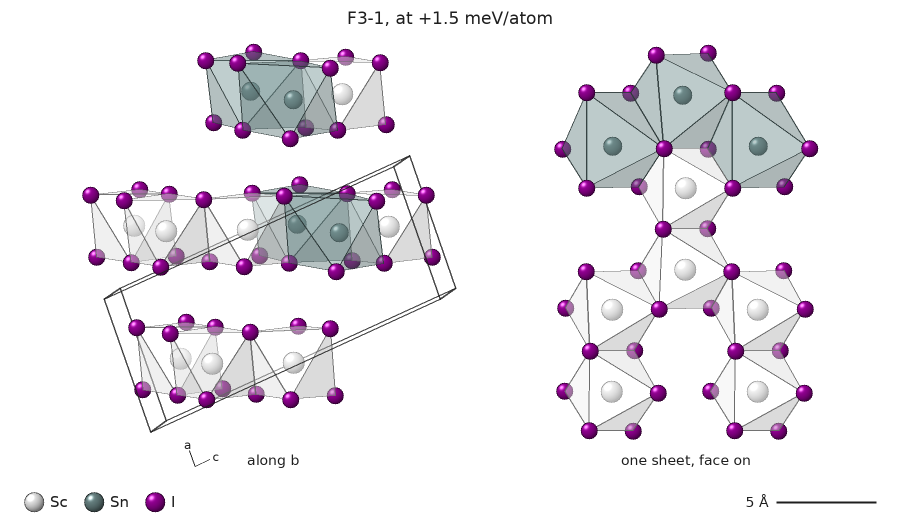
F3-1, at +1.5 meV/atom, seen along b (left) and as one sheet, face on (right), with its conventional cell outlined. Polyhedra are drawn round Sc and Sn.

The special quasirandom structure of F3, relaxed:
P1; a 9.436, b 11.132, c 16.438, α 97.7, β 91.7, γ 90.0
Sc 0.276 0.726 0.474
Sc 0.830 0.789 0.108
Sc 0.913 0.358 0.740
Sc 0.721 0.668 0.867
Sc 0.099 0.042 0.605
Sc 0.334 0.290 0.109
Sc 0.414 0.854 0.741
Sc 0.222 0.171 0.871
Sn 0.592 0.525 0.591
Sn 0.138 0.597 0.225
Sn 0.639 0.097 0.222
Sn 0.774 0.217 0.459
I 0.916 0.460 0.593
I 0.442 0.511 0.184
I 0.294 0.639 0.644
I 0.770 0.344 0.319
I 0.996 0.817 0.532
I 0.108 0.145 0.466
I 0.206 0.271 0.708
I 0.824 0.675 0.249
I 0.115 0.713 0.069
I 0.006 0.585 0.826
I 0.045 0.360 0.126
I 0.930 0.240 0.886
I 0.723 0.560 0.009
I 0.323 0.391 0.946
I 0.164 0.509 0.408
I 0.628 0.428 0.776
I 0.393 0.958 0.584
I 0.941 0.009 0.183
I 0.821 0.122 0.653
I 0.264 0.841 0.339
I 0.471 0.302 0.510
I 0.567 0.661 0.449
I 0.701 0.785 0.713
I 0.323 0.178 0.249
I 0.613 0.215 0.064
I 0.502 0.084 0.822
I 0.542 0.855 0.126
I 0.422 0.734 0.881
I 0.225 0.058 0.009
I 0.822 0.888 0.946
I 0.670 0.982 0.391
I 0.122 0.938 0.768
Sc has 6 I at 2.69–3.13 Å; Sn has 4 or 6 I at 2.86–3.43 Å (uncounted ones from 3.49).
Volume 38.87 Å³/atom. Energy +39.1 meV/atom.

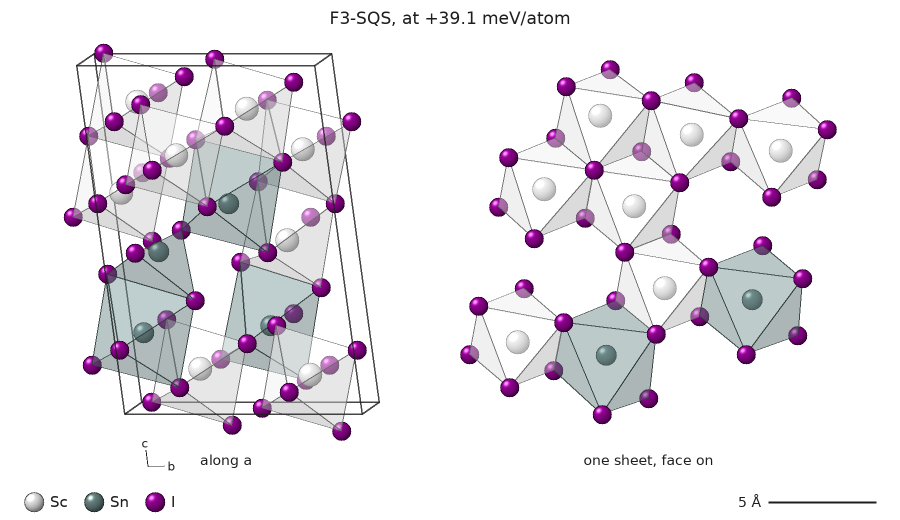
F3-SQS, at +39.1 meV/atom, seen along a (left) and as one sheet, face on (right), with its conventional cell outlined. Polyhedra are drawn round Sc and Sn.

## Competing phases

46 phases of these elements were relaxed in the same potential. They are known or predicted structures, some with an element swapped. The lowest mixture of them with the composition Sc2SnI8, by shares of the atoms, with formation energies in eV per atom:
0.7273 of ScI3 (R-3), -1.4407
0.2727 of SnI2 (P3m1), -0.5306
The mixture's formation energy is -1.1925 and that of the lowest state of Sc2SnI8 is -1.1868 eV per atom, so the crystal lies 5.7 meV/atom above the mixture at 0 K, without zero-point energy. At 0 K in this potential, Sc2SnI8 is unstable against decomposition into ScI3 and SnI2. A competing phase that the list lacks would raise that height.

Other phases, with the space group that each started in, its formation energy in eV per atom and its height in meV per atom above that mixture's plane, which isn't unique, as the mixture has fewer phases than elements:
SnI4 (Pa-3) -0.435, 0
SnI2 (R-3m) -0.531, 0
SnI4 (P21/c) -0.432, +3
SnI4 (P-43m) -0.407, +27
SnI3 (R-3) -0.401, +70
SnI3 (Pnma) -0.398, +72
ScI4 (P-1) -1.089, +122
I2 (Cmce) 0.000, +291
I2 (Immm) 0.119, +409
I2 (I4/mmm) 0.141, +432
Sc12I25 (P-1) -1.292, +491
ScI2 (P63mc) -1.267, +557
Sc7I12 (R-3) -1.154, +831
Sc5I8 (C2/m) -1.184, +876
Sc2I3 (C2/m) -1.167, +963
Sn (Fd-3m) 0.000, +1010
Sn (I41/amd) 0.037, +1047
Sc7I10 (C2/m) -1.112, +1072
Sn (Pm-3n) 0.063, +1073
Sn (I4/mmm) 0.085, +1096
ScSn3 (Cmcm) -0.379, +1601
Sc2Sn5 (Pmmn) -0.439, +1680
ScI (R-3m) -0.860, +1730
Sc3Sn7 (Cmmm) -0.435, +1739
ScSn2 (I41/amd) -0.520, +1784
ScSn2 (Cmcm) -0.519, +1785
ScSn (I41/amd) -0.722, +2228
ScSn (Cmcm) -0.666, +2285
Sc11Sn10 (I4/mmm) -0.695, +2347
Sc6Sn5 (Ibam) -0.740, +2387
Sc5Sn4 (Pnma) -0.735, +2431
Sc4Sn3 (I-43d) -0.725, +2502
Sc5Sn3 (P63/mcm) -0.766, +2669
Sc2Sn (Pnma) -0.638, +2959
Sc3Sn (P63/mmc) -0.482, +3438
Sc3Sn (I4/mmm) -0.458, +3463
Sc3Sn (Pm-3m) -0.451, +3470
Sc5Sn (Cmmm) -0.300, +3944
Sc8Sn (I4/mmm) -0.168, +4291
Sc (P63/mmc) 0.000, +4891
Sc (Fm-3m) 0.056, +4947
Sc (Im-3m) 0.091, +4982

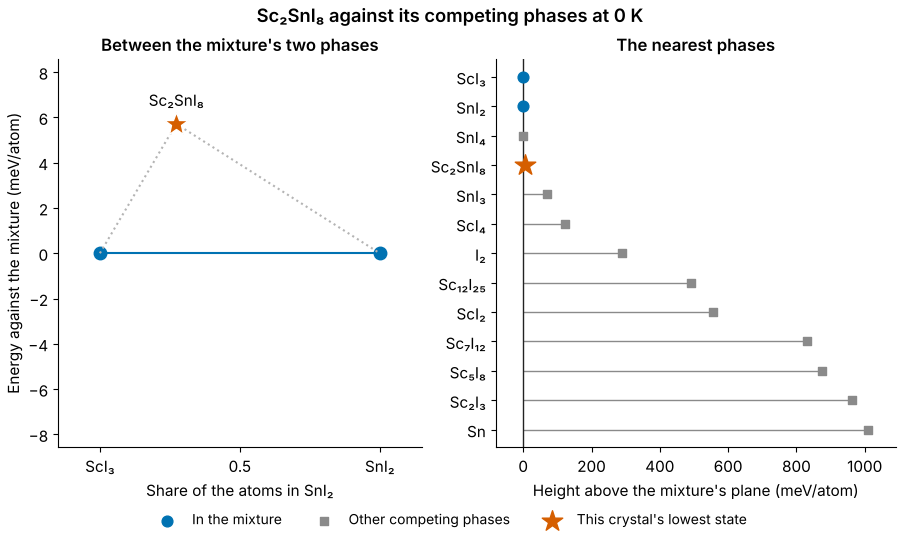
At 0 K the lowest state of Sc2SnI8 lies 5.7 meV/atom above the lowest mixture of the competing phases that were tried, which by shares of the atoms is 73% ScI3 and 27% SnI2. On the right, the lowest form of each nearby phase is set against a plane through the mixture's energies. With fewer phases than elements that plane isn't unique, so the other phases' heights depend on its choice.

## The polymorphs against temperature

A polymorph is one ordered structure, or one framework with all its orderings, and states of nearly the same structure count as one. Its free energy is its static energy, with the free energy of its own orderings if it has any, plus harmonic vibrations, which for a framework are interpolated between those of up to three orderings. The symmetry copies of a framework's lowest ordering don't count as entropy in it. Polymorphs don't mix: at each temperature the crystal takes the one of lowest free energy. The harmonic estimate flatters floppy frameworks, above all when hot, and knows nothing of melting. Orderings are worked out for only a few frameworks at most, so any other polymorph has no entropy of mixing, and its free energy is an upper bound.

The polymorphs in order of free energy at 300 K, with the space group (at a tolerance of its own, so it can differ from the other tables') and the volume in Å³/atom of the lowest state, and the energy in meV per atom above the products: static, and then the free energy at 100, 300, 600 and 900 K:
F1, P-1, 38.19: +5.7; +5.8, +5.8, +5.7, +16.1 (orderings of one framework)
F2, P-1, 38.35: +7.1; +7.0, +6.8, +6.4, +16.2 (orderings of one framework)
F3, P-1, 38.42: +7.2; +7.1, +6.8, +6.3, +16.1 (orderings of one framework)
S7, P-1, 38.40: +7.5; +7.3, +7.0, +6.6, +17.0
S19, P-1, 38.33: +8.0; +7.8, +7.5, +7.0, +17.4
S36, P-1, 38.45: +9.3; +9.3, +9.2, +9.1, +19.9
S37, P-1, 38.45: +9.6; +9.8, +10.2, +10.8, +22.2
S191, P2/c, 38.55: +16.7; +15.9, +14.3, +11.8, +20.2
S174, Pc, 38.45: +16.3; +15.7, +14.4, +12.5, +21.5
S195, P-1, 38.48: +16.8; +16.1, +14.8, +12.7, +21.5
S237, P1, 38.59: +17.3; +16.5, +14.9, +12.4, +20.8 (its lowest state is S229)
S217, P-1, 38.49: +17.1; +16.4, +15.0, +13.0, +21.9
S239, P-1, 38.59: +17.4; +16.7, +15.1, +12.7, +21.1
S169, P1, 38.51: +16.1; +15.8, +15.1, +14.2, +24.1
S181, C2, 38.38: +16.5; +16.0, +15.1, +13.8, +23.2
S328, P2, 38.56: +16.5; +16.4, +15.9, +13.3, +21.6 (its lowest state is S183)
S770, P2, 38.58: +27.3; +26.5, +25.0, +22.7, +31.3 (vibrations borrowed from the most alike state)
S1148, P-1, 38.44: +32.0; +31.5, +30.4, +28.9, +38.2 (vibrations borrowed from the most alike state)

Would Sc2SnI8 split into other compounds? At each temperature in K, its lowest polymorph, that polymorph's free energy in meV per atom above the products', so that it splits where this is positive, and the reaction:
0 (static): S1, +5.7; Sc2SnI8 → 2 ScI3 + SnI2
100: F1, +5.8; Sc2SnI8 → SnI2 + 2 ScI3
200: F1, +5.7; Sc2SnI8 → SnI2 + 2 ScI3
300: F1, +5.8; Sc2SnI8 → SnI2 + 2 ScI3
450: F1, +5.8; Sc2SnI8 → SnI2 + 2 ScI3
600: F1, +5.7; Sc2SnI8 → SnI2 + 2 ScI3
750: F1, +5.6; Sc2SnI8 → SnI2 + 2 ScI3
900: F1, +16.1; Sc2SnI8 → 2 ScI3 + SnI2 (gas)

In this potential, at 100, 200, 300, 450, 600 and 750 K Sc2SnI8 is unstable, and would split into ScI3 and SnI2; at 900 K it is unstable, and would split into ScI3 and SnI2 gas. The products are the lowest mixture of the competing phases at each temperature, as ordered harmonic solids or ideal gases at 1 bar. There are no liquids, so a temperature at which a gas appears is rough. They form no solid solutions, which flatters a hot crystal. Nothing here says how fast it would split. Among the products at 0 K, ScI3 and SnI2 came from a known structure with an element swapped.

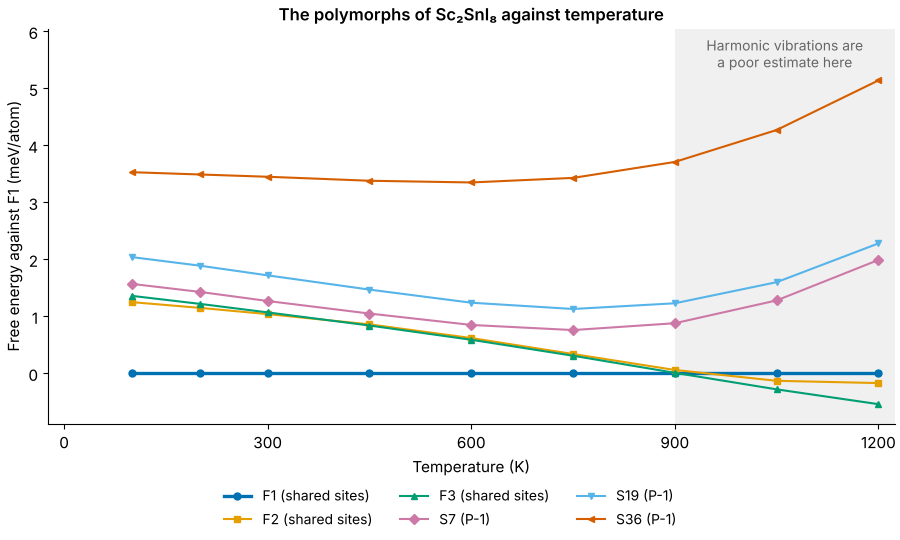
The free energies of the 6 polymorphs that come nearest to the lowest at some temperature up to 900 K, each with harmonic vibrations and any orderings of its own. The lowest is F1 from 100 to 900 K. The next is F2 at 300 K, 1.0 meV/atom higher, and F3 at 900 K, 0.0 meV/atom higher.

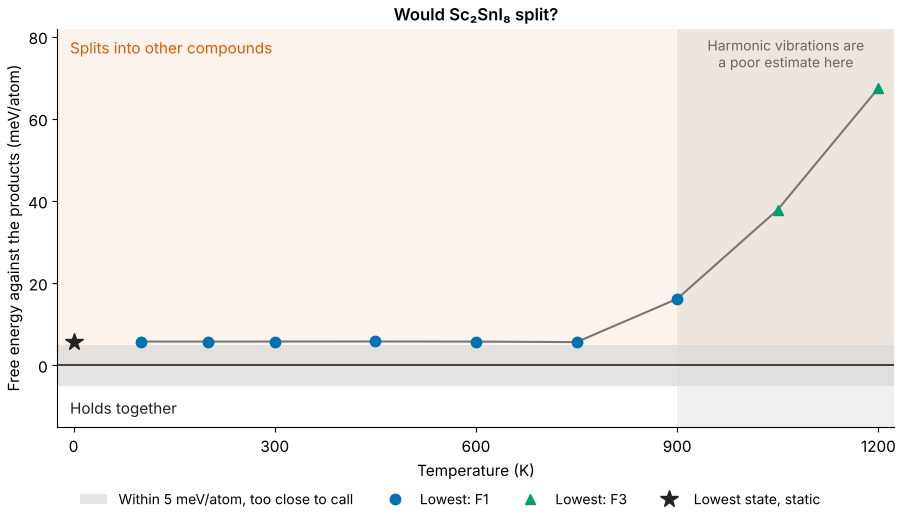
The free energy of the lowest polymorph against the lowest products at each temperature, in the learned potential with harmonic vibrations on both sides. It lies at +5.8 meV/atom at 300 K and +16.1 at 900 K. The products are ScI3 and SnI2 at 300 K, and ScI3 and SnI2 gas at 900 K. By 1200 K they are Sc2I6 gas and SnI2 gas. They form no solid solutions, and nothing is allowed to melt.
